# Work function: In2Ni3Si3, polymorph S1

The slabs' levels are VASP's, in r²SCAN+rVV10.

The nominal charges in In2Ni3Si3 are In +3, Ni +2 and Si -4.

## Set-up

The slabs are cut from polymorph S1, as DFT relaxed it. The slabs are those of the surface energies, with the same indices.

As it is calculated here, without spin or U, the crystal is a metal, so it has a work function and no band edges. That is the energy from the Fermi level to the vacuum just outside a face.

## The (001) face

The slab has 32 atoms in 1 repeat of the crystal, and as cut is 24.9 Å thick. No thicker one was run in DFT.

This is VASP's electrostatic energy of an electron, averaged over planes, on the slab's own zero. Each pair is a height above the slab's middle in Å and the energy in eV.

```
−19.11 8.812; −18.61 8.812; −18.11 8.812; −17.61 8.811; −17.11 8.811; −16.61 8.809; −16.11 8.805; −15.61 8.793; −15.11 8.752; −14.61 8.608; −14.11 8.113; −13.61 6.458; −13.11 1.710; −12.61 −3.156; −12.11 −4.898; −11.61 −2.974; −11.11 1.426; −10.61 2.152; −10.11 −5.910; −9.61 −8.610; −9.11 −8.755; −8.61 −6.981; −8.11 −0.468; −7.61 −3.566; −7.11 −7.354; −6.61 −8.381; −6.11 −6.504; −5.61 −1.975; −5.11 −2.116; −4.61 −8.686; −4.11 −8.599; −3.61 −9.423; −3.11 −3.128; −2.61 1.534; −2.11 −2.441; −1.61 −6.190; −1.11 −5.086; −0.61 −0.583; −0.11 1.201; 0.39 −6.532; 0.89 −9.306; 1.39 −8.861; 1.89 −6.770; 2.39 −0.505; 2.89 −3.810; 3.39 −7.855; 3.89 −8.419; 4.39 −6.212; 4.89 −1.755; 5.39 −2.313; 5.89 −8.929; 6.39 −8.783; 6.89 −8.906; 7.39 −2.102; 7.89 2.470; 8.39 −1.436; 8.89 −5.292; 9.39 −4.981; 9.89 −0.591; 10.39 4.405; 10.89 4.383; 11.39 −0.886; 11.89 −6.208; 12.39 −5.798; 12.89 −0.069; 13.39 5.523; 13.89 7.636; 14.39 8.268; 14.89 8.454; 15.39 8.507; 15.89 8.523; 16.39 8.528; 16.89 8.530; 17.39 8.531; 17.89 8.532; 18.39 8.532; 18.89 8.532
```

The vacuum level, read 1.5 Å from the cell's edge, is 8.812 eV below the slab and 8.532 above it. It changes by 0.001 eV over the next 0.7 Å inward.

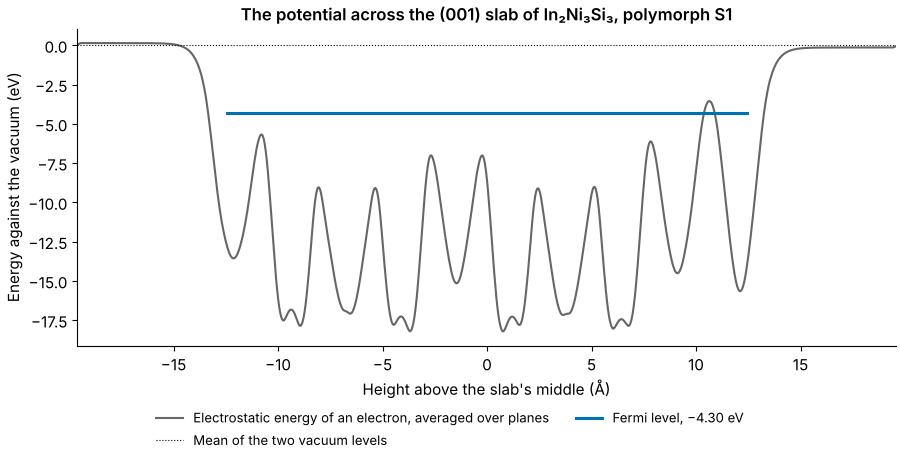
The potential across the (001) slab in r²SCAN+rVV10, with its Fermi level. The step at the cell's edge is the dipole correction.

At each point of the relaxation the driver returned the mean vacuum level and the Fermi level, in eV.

| Point | Vacuum | Fermi level | Difference |
| --- | --- | --- | --- |
| 1 | 8.671 | 4.363 | 4.308 |
| 2 | 8.672 | 4.368 | 4.304 |

```
 E-fermi :   4.3682     XC(G=0):  -9.1018     alpha+bet : -9.8159
```

The slab's Fermi level is 4.368 eV, so its work function is 4.44 and 4.16 eV below and above.

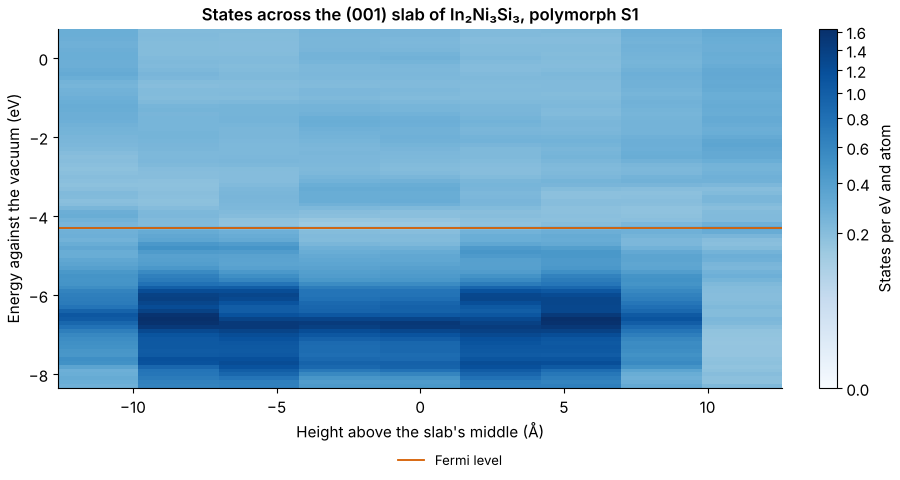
The density of states in slices across the (001) slab in r²SCAN+rVV10, counting only what lies within the atoms' spheres, with each atom shared between its two nearest slices. It comes from a 13×10×1 mesh with each level broadened by a Gaussian of 0.1 eV, so edges are blurred and a wide band can show false dips. The colour scale is stretched at its low end, so that faint states show.

## The (011) face

The slab has 64 atoms in 2 repeats of the crystal, and as cut is 9.2 Å thick. No thicker one was run in DFT.

This is VASP's electrostatic energy of an electron, averaged over planes, on the slab's own zero. Each pair is a height above the slab's middle in Å and the energy in eV.

```
−11.28 5.103; −10.78 5.103; −10.28 5.103; −9.78 5.103; −9.28 5.103; −8.78 5.103; −8.28 5.102; −7.78 5.100; −7.28 5.093; −6.78 5.069; −6.28 4.975; −5.78 4.628; −5.28 3.421; −4.78 −0.601; −4.28 −5.948; −3.78 −8.099; −3.28 −7.766; −2.78 −6.836; −2.28 −6.618; −1.78 −7.015; −1.28 −7.626; −0.78 −7.966; −0.28 −7.584; 0.22 −7.569; 0.72 −7.927; 1.22 −7.713; 1.72 −7.089; 2.22 −6.653; 2.72 −6.753; 3.22 −7.649; 3.72 −8.149; 4.22 −6.434; 4.72 −1.298; 5.22 3.138; 5.72 4.545; 6.22 4.952; 6.72 5.063; 7.22 5.092; 7.72 5.100; 8.22 5.102; 8.72 5.103; 9.22 5.103; 9.72 5.103; 10.22 5.103; 10.72 5.103; 11.22 5.103
```

The vacuum level, read 1.5 Å from the cell's edge, is 5.103 eV. It changes by 0.000 eV over the next 0.7 Å inward.

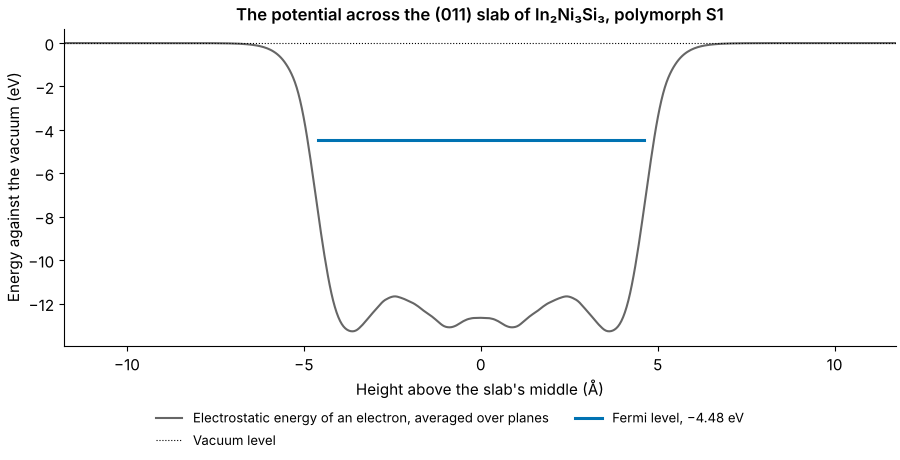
The potential across the (011) slab in r²SCAN+rVV10, with its Fermi level.

At each point of the relaxation the driver returned the mean vacuum level and the Fermi level, in eV.

| Point | Vacuum | Fermi level | Difference |
| --- | --- | --- | --- |
| 1 | 5.102 | 0.617 | 4.485 |
| 2 | 5.103 | 0.624 | 4.479 |

```
 E-fermi :   0.6244     XC(G=0):  -5.7940     alpha+bet : -5.7074
```

The slab's Fermi level is 0.624 eV, so its work function is 4.48 eV.

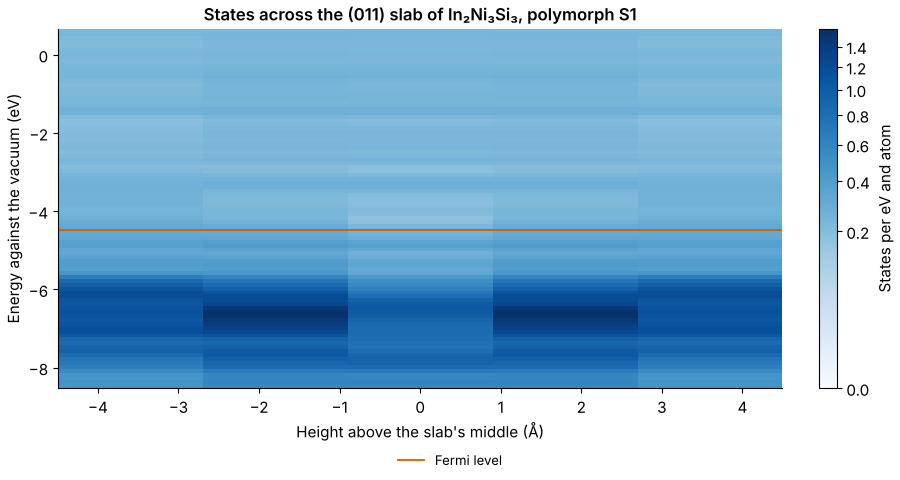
The density of states in slices across the (011) slab in r²SCAN+rVV10, counting only what lies within the atoms' spheres, with each atom shared between its two nearest slices. It comes from a 9×2×1 mesh with each level broadened by a Gaussian of 0.1 eV, so edges are blurred and a wide band can show false dips. The colour scale is stretched at its low end, so that faint states show.

## Result and limits

In r²SCAN+rVV10 the work function is 4.44 and 4.16 eV on the two sides of (001) and 4.48 eV on (011). The faces are clean and in vacuum. Water, adsorbates or another termination add dipoles, which would move these levels. Spin–orbit coupling is left out.
